# Molecular dynamics: survival, melting and thermal motion: Tl4Bi3Sb13, polymorph F2 (part 1 of 2)

Tl4Bi3Sb13 is treated as an alloy, with no charges.

Classical molecular dynamics in a learned interatomic potential, by velocity Verlet with stochastic rescaling of the velocities and of the cell, which sample the constant-temperature, constant-pressure ensemble. It asks whether the structure survives heat, where it melts, and how its atoms move. The nuclei are classical, which overstates the heat capacity and the expansion of light or stiffly bound atoms near room temperature, and understates their motion. The potential has no explicit electrons. The runs last tens of picoseconds in small boxes, so surviving them shows that nothing happens quickly, and says nothing of slow decomposition.

Polymorph F2 has several orderings. Those run were F2-184 (58%) and F2-48 (41%), with the shares that they stand for at 300 K, by which the averages are weighted. No run is long enough for the orderings to come to equilibrium, so each keeps the one that it began with unless atoms are seen to move.

## Ordering F2-184

### The box

Relaxed again in the learned potential, the cell has 60 atoms, with a = 4.312, b = 11.392 and c = 38.302 Å, α = 83.1°, β = 93.2° and γ = 100.9°. Its volume is 30.552 Å³ per atom, 4.7% less than in r²SCAN+rVV10. This is the smallest cell with its shortest edges, and all directions below refer to it.

| Atom | Element | x | y | z |
| --- | --- | --- | --- | --- |
| 1 | Sb | 0.6849 | 0.8550 | 0.5148 |
| 2 | Sb | 0.7651 | 0.1145 | 0.4157 |
| 3 | Sb | 0.1805 | 0.0432 | 0.3177 |
| 4 | Sb | 0.2704 | 0.9283 | 0.6125 |
| 5 | Sb | 0.8566 | 0.0011 | 0.7121 |
| 6 | Sb | 0.3081 | 0.2404 | 0.3757 |
| 7 | Sb | 0.2283 | 0.9822 | 0.4744 |
| 8 | Sb | 0.8137 | 0.0547 | 0.5727 |
| 9 | Sb | 0.7342 | 0.7973 | 0.6712 |
| 10 | Sb | 0.3176 | 0.8640 | 0.7712 |
| 11 | Sb | 0.1399 | 0.1030 | 0.1768 |
| 12 | Sb | 0.0172 | 0.5188 | 0.5156 |
| 13 | Sb | 0.5124 | 0.7058 | 0.3191 |
| 14 | Sb | 0.1912 | 0.6710 | 0.7114 |
| 15 | Sb | 0.0195 | 0.9237 | 0.1154 |
| 16 | Sb | 0.6434 | 0.9131 | 0.3737 |
| 17 | Sb | 0.5602 | 0.6446 | 0.4758 |
| 18 | Sb | 0.1487 | 0.7265 | 0.5708 |
| 19 | Sb | 0.0659 | 0.4592 | 0.6726 |
| 20 | Sb | 0.6519 | 0.5371 | 0.7668 |
| 21 | Sb | 0.4666 | 0.7640 | 0.1692 |
| 22 | Sb | 0.3516 | 0.1885 | 0.5146 |
| 23 | Sb | 0.4310 | 0.4461 | 0.4159 |
| 24 | Sb | 0.8458 | 0.3743 | 0.3173 |
| 25 | Sb | 0.9365 | 0.2598 | 0.6132 |
| 26 | Sb | 0.5217 | 0.3309 | 0.7126 |
| 27 | Sb | 0.9720 | 0.5687 | 0.3753 |
| 28 | Sb | 0.8942 | 0.3142 | 0.4743 |
| 29 | Sb | 0.4772 | 0.3819 | 0.5724 |
| 30 | Sb | 0.3985 | 0.1256 | 0.6715 |
| 31 | Sb | 0.9849 | 0.2016 | 0.7681 |
| 32 | Sb | 0.8004 | 0.4226 | 0.1783 |
| 33 | Sb | 0.6457 | 0.3910 | 0.9005 |
| 34 | Sb | 0.2618 | 0.3038 | 0.2198 |
| 35 | Sb | 0.7730 | 0.7351 | 0.8108 |
| 36 | Sb | 0.7222 | 0.1677 | 0.2767 |
| 37 | Sb | 0.1091 | 0.4121 | 0.8062 |
| 38 | Sb | 0.0555 | 0.8318 | 0.2792 |
| 39 | Sb | 0.3891 | 0.5011 | 0.2771 |
| 40 | Tl | 0.1102 | 0.1576 | 0.0629 |
| 41 | Tl | 0.0469 | 0.2209 | 0.8728 |
| 42 | Tl | 0.7098 | 0.3917 | 0.0279 |
| 43 | Tl | 0.6754 | 0.2294 | 0.1214 |
| 44 | Tl | 0.9337 | 0.8822 | 0.9852 |
| 45 | Tl | 0.8914 | 0.9085 | 0.8742 |
| 46 | Tl | 0.7644 | 0.5744 | 0.9545 |
| 47 | Tl | 0.8719 | 0.6366 | 0.1072 |
| 48 | Tl | 0.3275 | 0.6379 | 0.0172 |
| 49 | Tl | 0.2271 | 0.5837 | 0.8705 |
| 50 | Tl | 0.1383 | 0.3150 | 0.9616 |
| 51 | Tl | 0.5000 | 0.0748 | 0.9252 |
| 52 | Bi | 0.3518 | 0.7763 | 0.9273 |
| 53 | Bi | 0.0991 | 0.7822 | 0.4161 |
| 54 | Bi | 0.6041 | 0.5949 | 0.6133 |
| 55 | Bi | 0.4663 | 0.8691 | 0.0635 |
| 56 | Bi | 0.2625 | 0.4361 | 0.0889 |
| 57 | Bi | 0.5547 | 0.1025 | 0.0069 |
| 58 | Bi | 0.5898 | 0.9628 | 0.2168 |
| 59 | Bi | 0.9301 | 0.6440 | 0.2161 |
| 60 | Bi | 0.4452 | 0.0765 | 0.8138 |

It was repeated 3×2×1 times, which gives 360 atoms and a box 12.7 Å wide at its narrowest. The time step was 3 fs, set by the lightest atom.

### Heating until it flows

Three independent runs began at 100 K and were heated at 20 K/ps at zero pressure, with the cell free to change size and shape. The first run's table has every element. Each row is a mean over 2 ps. An element's order is the projection of its 20 strongest Bragg amplitudes on those of the crystal at rest, Re Σ F(hkl) F₀(hkl)* / Σ |F₀(hkl)|². Vibration lowers it gently, and melting takes it to 0. Its move is the mean squared shift, in Å², of its atoms' mean positions since two rows before. The order counts as lost from where its mean over the atoms stays under 0.25, which sliding layers or turning groups can bring about too. The box flows from where every element's move stays over 1.5 Å².

| T (K) | Enthalpy (meV/atom) | V (Å³/atom) | Sb order | Tl order | Bi order | Mean order | Sb move | Tl move | Bi move |
| --- | --- | --- | --- | --- | --- | --- | --- | --- | --- |
| 120 | 0.0 | 30.674 | 0.98 | 0.92 | 0.96 | 0.97 | 0.00 | 0.00 | 0.00 |
| 160 | 10.7 | 30.727 | 0.98 | 0.91 | 0.96 | 0.96 | 0.00 | 0.08 | 0.06 |
| 199 | 20.6 | 30.717 | 0.97 | 0.88 | 0.95 | 0.95 | 0.00 | 0.07 | 0.04 |
| 239 | 29.3 | 30.767 | 0.97 | 0.89 | 0.94 | 0.95 | 0.00 | 0.11 | 0.07 |
| 279 | 41.6 | 30.879 | 0.95 | 0.86 | 0.93 | 0.93 | 0.01 | 0.13 | 0.10 |
| 319 | 54.0 | 31.004 | 0.94 | 0.84 | 0.92 | 0.92 | 0.01 | 0.10 | 0.07 |
| 358 | 65.7 | 30.902 | 0.93 | 0.79 | 0.90 | 0.90 | 0.01 | 0.15 | 0.09 |
| 398 | 70.3 | 30.961 | 0.92 | 0.78 | 0.88 | 0.89 | 0.01 | 0.20 | 0.13 |
| 438 | 89.7 | 31.217 | 0.91 | 0.72 | 0.85 | 0.86 | 0.01 | 0.27 | 0.15 |
| 478 | 102.7 | 31.296 | 0.89 | 0.65 | 0.82 | 0.83 | 0.02 | 0.39 | 0.18 |
| 518 | 112.8 | 31.148 | 0.89 | 0.55 | 0.77 | 0.80 | 0.05 | 0.79 | 0.33 |
| 557 | 120.5 | 31.351 | 0.87 | 0.34 | 0.65 | 0.73 | 0.11 | 1.56 | 0.73 |
| 597 | 131.8 | 31.409 | 0.87 | 0.35 | 0.63 | 0.73 | 0.14 | 2.04 | 0.97 |
| 637 | 147.8 | 31.522 | 0.88 | 0.32 | 0.61 | 0.73 | 0.11 | 2.93 | 1.56 |
| 677 | 158.7 | 31.547 | 0.84 | 0.28 | 0.58 | 0.69 | 0.14 | 3.41 | 1.52 |
| 716 | 173.0 | 31.510 | 0.82 | 0.21 | 0.53 | 0.66 | 0.21 | 3.44 | 1.95 |
| 756 | 191.8 | 31.820 | 0.79 | 0.24 | 0.53 | 0.64 | 0.32 | 2.33 | 1.29 |
| 796 | 211.0 | 31.804 | 0.75 | 0.19 | 0.49 | 0.60 | 0.39 | 3.10 | 1.71 |
| 836 | 215.5 | 32.035 | 0.77 | 0.20 | 0.49 | 0.62 | 0.39 | 4.14 | 2.22 |
| 876 | 239.0 | 32.001 | 0.75 | 0.18 | 0.50 | 0.60 | 0.42 | 4.96 | 1.69 |
| 915 | 251.9 | 32.033 | 0.72 | 0.12 | 0.45 | 0.56 | 0.61 | 6.16 | 1.91 |
| 955 | 274.0 | 31.920 | 0.68 | 0.13 | 0.41 | 0.53 | 0.69 | 6.66 | 4.04 |
| 995 | 300.4 | 32.283 | 0.55 | 0.11 | 0.28 | 0.42 | 1.46 | 8.80 | 4.76 |
| 1035 | 335.1 | 32.495 | 0.38 | 0.11 | 0.18 | 0.30 | 2.20 | 10.06 | 5.35 |
| 1074 | 359.6 | 32.535 | 0.17 | 0.08 | 0.09 | 0.14 | 5.24 | 12.36 | 7.86 |
| 1114 | 390.1 | 32.980 | 0.01 | 0.09 | 0.01 | 0.02 | 9.45 | 13.62 | 10.91 |
| 1154 | 406.1 | 33.299 | 0.00 | 0.12 | -0.02 | 0.02 | 14.47 | 12.42 | 11.97 |
| 1194 | 416.8 | 33.443 | 0.01 | 0.10 | -0.02 | 0.02 | 16.61 | 13.54 | 14.47 |
| 1234 | 426.4 | 33.682 | -0.01 | 0.09 | -0.01 | 0.01 | 19.67 | 20.22 | 17.38 |

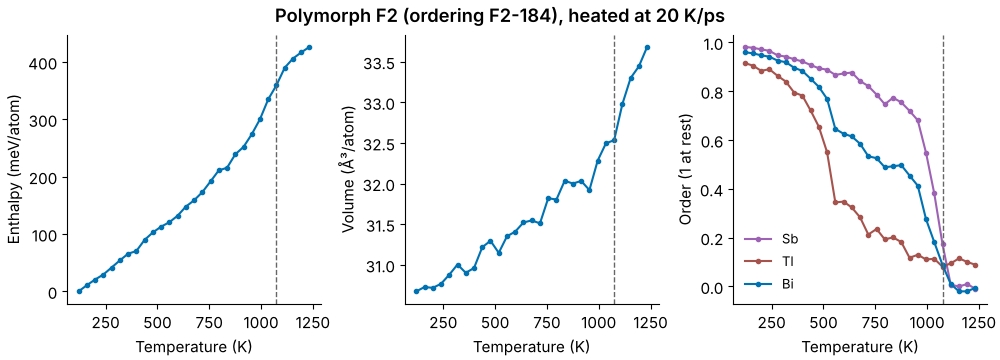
The enthalpy (from the first point), volume and each element's order as polymorph F2 (ordering F2-184) is heated at 20 K/ps in the learned potential. The dashed line, at 1074 K, is where the order's mean over the atoms falls under 0.25 for good.

Heated at 20 K/ps, the crystal lost its order at about 1074 K, and all its atoms flowed from about 1035 K. A perfect crystal with no surface superheats at this rate, so it would melt below where it flowed.

Another run, with the order's mean over the atoms, and the least move among the elements:

| T (K) | Enthalpy (meV/atom) | V (Å³/atom) | Mean order | Move |
| --- | --- | --- | --- | --- |
| 120 | 0.0 | 30.731 | 0.97 | 0.00 |
| 160 | 10.5 | 30.752 | 0.95 | 0.00 |
| 199 | 20.3 | 30.689 | 0.95 | 0.00 |
| 239 | 31.1 | 30.760 | 0.93 | 0.01 |
| 279 | 41.3 | 30.830 | 0.91 | 0.00 |
| 319 | 54.3 | 30.932 | 0.92 | 0.01 |
| 358 | 63.9 | 31.007 | 0.90 | 0.01 |
| 398 | 75.5 | 31.035 | 0.89 | 0.01 |
| 438 | 84.9 | 30.927 | 0.85 | 0.02 |
| 478 | 102.3 | 31.190 | 0.80 | 0.07 |
| 518 | 110.8 | 31.447 | 0.79 | 0.02 |
| 557 | 121.8 | 31.213 | 0.80 | 0.06 |
| 597 | 138.0 | 31.457 | 0.76 | 0.07 |
| 637 | 151.5 | 31.469 | 0.72 | 0.06 |
| 677 | 163.8 | 31.522 | 0.66 | 0.21 |
| 716 | 173.8 | 31.770 | 0.66 | 0.27 |
| 756 | 184.5 | 31.699 | 0.60 | 0.21 |
| 796 | 200.4 | 31.969 | 0.54 | 0.29 |
| 836 | 226.5 | 32.038 | 0.47 | 0.57 |
| 876 | 253.3 | 31.899 | 0.40 | 0.70 |
| 915 | 256.1 | 32.133 | 0.38 | 0.87 |
| 955 | 269.2 | 32.329 | 0.38 | 0.82 |
| 995 | 294.9 | 32.347 | 0.36 | 1.33 |
| 1035 | 330.3 | 32.536 | 0.32 | 2.86 |
| 1074 | 366.5 | 33.138 | 0.18 | 4.90 |
| 1114 | 399.2 | 33.393 | 0.05 | 7.06 |
| 1154 | 409.7 | 33.485 | 0.02 | 10.88 |
| 1194 | 419.9 | 33.622 | 0.02 | 13.26 |
| 1234 | 433.8 | 33.802 | 0.02 | 12.86 |

Another run, with the order's mean over the atoms, and the least move among the elements:

| T (K) | Enthalpy (meV/atom) | V (Å³/atom) | Mean order | Move |
| --- | --- | --- | --- | --- |
| 120 | 0.0 | 30.609 | 0.97 | 0.00 |
| 160 | 11.9 | 30.679 | 0.96 | 0.00 |
| 199 | 22.8 | 30.749 | 0.95 | 0.00 |
| 239 | 31.7 | 30.905 | 0.94 | 0.00 |
| 279 | 43.5 | 30.930 | 0.93 | 0.00 |
| 319 | 55.5 | 30.952 | 0.91 | 0.01 |
| 358 | 65.0 | 31.062 | 0.90 | 0.01 |
| 398 | 81.3 | 31.063 | 0.87 | 0.02 |
| 438 | 87.2 | 31.055 | 0.86 | 0.02 |
| 478 | 101.8 | 31.125 | 0.84 | 0.02 |
| 518 | 108.8 | 31.319 | 0.81 | 0.04 |
| 557 | 121.0 | 31.272 | 0.79 | 0.04 |
| 597 | 132.2 | 31.419 | 0.77 | 0.12 |
| 637 | 142.6 | 31.234 | 0.77 | 0.06 |
| 677 | 159.4 | 31.527 | 0.72 | 0.12 |
| 716 | 178.5 | 31.604 | 0.67 | 0.09 |
| 756 | 189.8 | 31.700 | 0.65 | 0.17 |
| 796 | 196.4 | 31.629 | 0.62 | 0.23 |
| 836 | 212.1 | 31.804 | 0.61 | 0.25 |
| 876 | 236.8 | 32.089 | 0.55 | 0.55 |
| 915 | 247.1 | 32.047 | 0.47 | 0.80 |
| 955 | 272.7 | 31.842 | 0.43 | 1.03 |
| 995 | 306.7 | 32.198 | 0.36 | 1.67 |
| 1035 | 341.6 | 32.728 | 0.27 | 2.63 |
| 1074 | 368.2 | 32.607 | 0.13 | 5.38 |
| 1114 | 391.3 | 32.997 | 0.03 | 8.87 |
| 1154 | 401.6 | 33.057 | 0.01 | 11.30 |
| 1194 | 417.0 | 33.370 | 0.03 | 11.33 |
| 1234 | 421.2 | 33.684 | 0.02 | 13.02 |

Read in the same way, the runs give:

| Run | Order lost (K) | Flows (K) |
| --- | --- | --- |
| 1 | 1074 | 1035 |
| 2 | 1074 | 1035 |
| 3 | 1074 | 995 |

Over 3 independent heating runs the order was lost at 1074 ± 20 K. That error is the runs' scatter, and leaves out the potential's own. It is the standard error of the mean, or half the step between rows if that is larger.

### The crystal beside its own melt

A second copy of the box was melted, and cooled to 760 K. That melt and the crystal were each followed there for 8 ps at zero pressure. The enthalpy is from the crystal at rest. Errors are from five blocks, and are doubled, since blocks so short are correlated.

|  | Enthalpy (meV/atom) | V (Å³/atom) |
| --- | --- | --- |
| Crystal | 226.3 ± 3.9 | 31.666 ± 0.141 |
| Melt | 320.6 ± 6.5 | 32.005 ± 0.082 |

So the heat of melting at that temperature is 320.6 − 226.3 = 94 ± 8 meV per atom, and the volume changes by 32.005/31.666 − 1 = 1%. A melt that is thick at that temperature may not have had time to settle, which those errors leave out.

A surface takes away the barrier to melting, so such a melt was stacked on a slab of the crystal 77.9 Å thick, cut across the c axis where that leaves the least dipole. That gave 1080 atoms, 118.3 Å long, with two interfaces of 294 Å². Copies settled for 4 ps at each temperature and then ran for 40 ps at zero pressure. Melting takes up heat and freezing gives it out, so the enthalpy shows which side grows. The table has it in meV per atom, from the mean of each run's first three values.

| Time (ps) | 600 K | 680 K | 750 K | 830 K | 900 K | 980 K |
| --- | --- | --- | --- | --- | --- | --- |
| 1 | -2.5 | -2.6 | -1.9 | -5.5 | -3.7 | -3.2 |
| 3 | -0.1 | 1.4 | -0.3 | 0.1 | 0.7 | 2.2 |
| 5 | 2.6 | 1.1 | 2.3 | 5.3 | 3.1 | 1.0 |
| 7 | -0.7 | -1.2 | -1.5 | 7.8 | 1.2 | 2.8 |
| 9 | -1.6 | -2.4 | -4.8 | 9.8 | 5.5 | 5.7 |
| 11 | -6.3 | -4.3 | -2.2 | 13.5 | 9.1 | 9.4 |
| 13 | -1.3 | -2.4 | -0.7 | 13.9 | 11.4 | 12.4 |
| 15 | 0.3 | 1.6 | -2.4 | 17.6 | 5.1 | 10.8 |
| 17 | 1.9 | 1.0 | 0.4 | 18.7 | 9.4 | 21.8 |
| 19 | -1.8 | 1.4 | -2.4 | 16.6 | 9.7 | 17.8 |
| 21 | -2.9 | -3.0 | -1.5 | 11.5 | 11.9 | 15.7 |
| 23 | 0.5 | -4.0 | -1.7 | 16.2 | 14.5 | 19.6 |
| 25 | 0.3 | -4.9 | -0.3 | 15.9 | 11.7 | 22.6 |
| 27 | 0.0 | -4.1 | 2.0 | 22.0 | 9.2 | 27.7 |
| 29 | -0.9 | -2.9 | -0.6 | 19.8 | 11.1 | 23.1 |
| 31 | -1.0 | 1.0 | 2.6 | 19.8 | 17.6 | 30.2 |
| 33 | -1.7 | 0.7 | 3.3 | 14.0 | 16.8 | 32.3 |
| 35 | -3.2 | 4.2 | 8.0 | 19.3 | 10.6 | 27.1 |
| 37 | -2.5 | 2.0 | 11.3 | 21.1 | 12.1 | 25.4 |
| 39 | -1.6 | 2.3 | 11.6 | 18.4 | 19.2 | 27.4 |

The mean of the last three values, over the heat of melting of 94 meV per atom, is the run's rise, which is about the share of the box that melted between those times. It misses what melted sooner, so it can be small in a hot run whose slab has gone. Its error is from the scatter between successive values, taken 1.6 times since they are correlated. The table also gives the share of each element's atoms in the slab that ended within 1.5 Å of where they began, and the share of the melt's atoms within 0.7 Å of the crystal's lattice, carried on beyond its faces, at the start and at the end. A run melts if its rise is over 6% and over twice its error. If instead no element kept 30% of its places, its slab counts as gone, by melting while it settled, provided that a colder run melted. Otherwise it has only left its places, as sliding would do too. It grows if half the melt ends on the lattice, or if the enthalpy fell by 6% and the share on the lattice rose by 10 points, since a cold melt also gives out heat by relaxing.

| T (K) | Rise (%) | Sb kept (%) | Tl kept (%) | Bi kept (%) | Melt on the lattice (%) | Verdict |
| --- | --- | --- | --- | --- | --- | --- |
| 600 | -3 ± 2 | 48 | 6 | 30 | 3 to 1 | steady |
| 680 | 3 ± 2 | 0 | 0 | 0 | 2 to 2 | left its places |
| 750 | 11 ± 2 | 0 | 0 | 0 | 0 to 1 | melts |
| 830 | 21 ± 3 | 42 | 1 | 16 | 2 to 1 | melts |
| 900 | 15 ± 4 | 12 | 0 | 7 | 1 to 2 | melts |
| 980 | 28 ± 4 | 0 | 0 | 0 | 1 to 2 | melts |

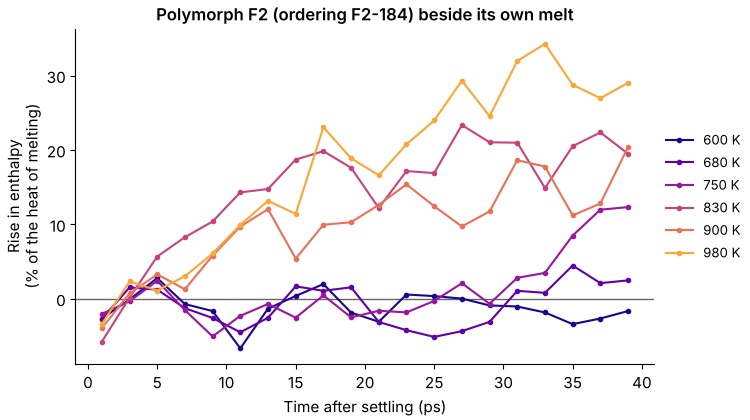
The enthalpy of a box of polymorph F2 (ordering F2-184) and its melt against time, at 6 temperatures, from each run's start and as a share of the heat of melting. A rising line is melting, and a falling one is growth or a relaxing melt. A level line is a slab that neither melts nor grows, or one that has already gone.

Beside its own melt it melted from 750 K, and at 680 K did not clearly melt in 40 ps. It was never seen to grow, so the melting point may be well below 750 K, and below runs in which the slab stood. A complex crystal grows far more slowly than it melts, and a slab this thin can melt a little below the bulk. This is melting to a liquid of the same composition, and a real sample may first split into other compounds, which takes longer than any of these runs.

### Runs at fixed temperatures

Independent runs began from the crystal at rest. Each settled for 10 ps and was measured for 20 ps at zero pressure, and then ran for 20 ps in its mean cell with a weak thermostat, so that the vibrations are undisturbed. The temperatures were chosen from the runs above. The enthalpy is measured from the crystal at rest, and errors are from five blocks.

| T set (K) | T found (K) | Enthalpy (meV/atom) | V (Å³/atom) | a (Å) | b (Å) | c (Å) | α (°) | β (°) | γ (°) |
| --- | --- | --- | --- | --- | --- | --- | --- | --- | --- |
| 300 | 300 | 79.9 ± 0.5 | 30.960 ± 0.022 | 4.314 ± 0.004 | 11.436 ± 0.011 | 38.646 ± 0.038 | 83.13 ± 0.08 | 93.06 ± 0.07 | 100.93 ± 0.10 |
| 375 | 375 | 102.4 ± 0.8 | 30.912 ± 0.032 | 4.339 ± 0.007 | 11.428 ± 0.009 | 38.391 ± 0.091 | 83.34 ± 0.43 | 93.24 ± 0.16 | 101.02 ± 0.09 |
| 450 | 450 | 125.0 ± 1.3 | 31.111 ± 0.027 | 4.329 ± 0.003 | 11.433 ± 0.015 | 38.905 ± 0.058 | 80.86 ± 0.24 | 93.69 ± 0.19 | 100.70 ± 0.08 |
| 550 | 550 | 155.3 ± 1.9 | 31.449 ± 0.045 | 4.312 ± 0.006 | 11.458 ± 0.011 | 39.453 ± 0.097 | 80.10 ± 0.28 | 92.19 ± 0.08 | 100.63 ± 0.25 |
| 625 | 616 | 180.9 ± 0.5 | 31.606 ± 0.047 | 4.291 ± 0.010 | 11.465 ± 0.017 | 39.538 ± 0.150 | 82.72 ± 0.51 | 92.82 ± 0.18 | 100.41 ± 0.19 |

A run that is still changing shows a drift. These are successive tenths of each measured stretch, as the enthalpy in meV per atom and V in Å³ per atom.

| Tenth | 300 K | 375 K | 450 K | 550 K | 625 K |
| --- | --- | --- | --- | --- | --- |
| 1 | 78.1, 30.890 | 100.9, 31.001 | 125.8, 31.256 | 154.6, 31.543 | 183.4, 31.490 |
| 2 | 81.8, 30.912 | 97.7, 30.815 | 126.3, 31.164 | 158.2, 31.427 | 176.0, 31.742 |
| 3 | 78.2, 30.950 | 102.3, 30.796 | 128.6, 31.143 | 158.7, 31.387 | 179.3, 31.801 |
| 4 | 81.0, 31.068 | 102.5, 30.799 | 127.1, 31.012 | 161.2, 31.438 | 186.2, 31.740 |
| 5 | 82.3, 30.958 | 104.9, 30.904 | 127.9, 31.072 | 159.4, 31.606 | 181.0, 31.681 |
| 6 | 78.9, 31.003 | 102.8, 30.940 | 127.2, 31.093 | 157.2, 31.578 | 180.9, 31.544 |
| 7 | 78.5, 30.967 | 101.4, 30.973 | 121.8, 31.184 | 153.8, 31.342 | 180.3, 31.464 |
| 8 | 78.3, 31.020 | 105.0, 31.017 | 121.5, 31.064 | 150.7, 31.532 | 179.5, 31.570 |
| 9 | 81.8, 30.967 | 103.5, 30.902 | 121.9, 31.032 | 146.7, 31.299 | 185.1, 31.648 |
| 10 | 80.2, 30.863 | 102.5, 30.973 | 122.1, 31.094 | 152.5, 31.337 | 177.0, 31.380 |

Straight lines were put through the runs at 300, 375 and 450 K. They take the two coldest runs, and further ones for as long as the framework stands, no element diffuses and the relaxed frame stays within 3 meV per atom of the coldest's (below). A line's slope is Σ (T − T̄) y / Σ (T − T̄)², where T is the temperature found and Σ (T − T̄)² = 11250 K². With y = ln V, the volume's expansion is 0.366/11250 = 33 ± 31 × 10⁻⁶/K. The same for a, b and c gives 23 ± 32, -2 ± 11 and 44 ± 77 × 10⁻⁶/K. With y the enthalpy in meV, the heat capacity is 3383/11250 = 0.3007 meV/K per atom, or 3.49 ± 0.11 k. The errors are from the blocks' errors, or from the points' scatter about the line where that is larger. These are means over that range with classical nuclei, and a classical harmonic crystal has exactly 3 k. Here Tl's order falls from 0.61 to 0.31, so the slopes need not be those of the undisturbed crystal at 300 K.

### Whether it survives

The last frame of each run was relaxed at 0 K, cell and all. A crystal that only vibrated returns to its starting energy, one that gathered defects ends above it, and an end below it is a lower structure or distortion that this box can hold. The framework counts as standing if the order's mean over the atoms is over 0.2 and some element's is over 0.3.

| T (K) | Sb order | Tl order | Bi order | Mean order | Relaxed energy (meV/atom) | Relaxed V (Å³/atom) | Atoms off their sites |
| --- | --- | --- | --- | --- | --- | --- | --- |
| 300 | 0.95 | 0.61 | 0.80 | 0.86 | -0.3 | 30.519 | 1 Sb, 19 Tl, 8 Bi |
| 375 | 0.92 | 0.42 | 0.67 | 0.79 | -0.5 | 30.344 | 3 Sb, 51 Tl, 21 Bi |
| 450 | 0.86 | 0.31 | 0.61 | 0.71 | 0.7 | 30.424 | 11 Sb, 62 Tl, 20 Bi |
| 550 | 0.75 | 0.22 | 0.53 | 0.61 | 2.9 | 30.438 | 18 Sb, 65 Tl, 24 Bi |
| 625 | 0.86 | 0.24 | 0.56 | 0.69 | 4.0 | 30.440 | 14 Sb, 60 Tl, 23 Bi |

The framework stood for 50 ps at 300, 375, 450, 550 and 625 K. That from 375 K ended 0.5 meV per atom below the starting structure, with 75 atoms more than 0.7 Å from any starting site of their element. That from 625 K ended 4.0 meV per atom above the starting structure, with 97 atoms more than 0.7 Å from any starting site of their element, and 450 and 550 K gave a higher state too. That from 300 K ended level with the starting structure, with 28 atoms more than 0.7 Å from any starting site of their element. Sb diffused through the standing framework at 625 K, with D = 1.4 × 10⁻⁶ cm²/s at 625 K. Tl diffused through the standing framework at 550 and 625 K, with D = 1.4 × 10⁻⁵ cm²/s at 625 K. Tl changed place at 375 and 450 K without travelling far, whether by hops, by groups that turn or by a part that slid. Bi diffused through the standing framework at 550 and 625 K, with D = 7.6 × 10⁻⁶ cm²/s at 625 K.



### Thermal motion

The atoms' paths were followed over the last 40 ps of each run.

The mean squared displacement of Sb, in Å²:

| Time (ps) | 300 K | 375 K | 450 K | 550 K | 625 K |
| --- | --- | --- | --- | --- | --- |
| 0.05 | 0.015 | 0.018 | 0.022 | 0.028 | 0.031 |
| 0.10 | 0.047 | 0.058 | 0.071 | 0.090 | 0.099 |
| 0.15 | 0.074 | 0.093 | 0.114 | 0.146 | 0.162 |
| 0.26 | 0.097 | 0.123 | 0.155 | 0.202 | 0.229 |
| 0.46 | 0.100 | 0.128 | 0.172 | 0.234 | 0.279 |
| 0.77 | 0.096 | 0.121 | 0.163 | 0.217 | 0.276 |
| 1.33 | 0.098 | 0.128 | 0.179 | 0.236 | 0.324 |
| 2.29 | 0.099 | 0.135 | 0.200 | 0.265 | 0.386 |
| 3.98 | 0.096 | 0.146 | 0.221 | 0.309 | 0.495 |
| 6.02 | 0.099 | 0.163 | 0.250 | 0.359 | 0.633 |
| 8.01 | 0.098 | 0.169 | 0.280 | 0.419 | 0.803 |
| 10.00 | 0.095 | 0.177 | 0.304 | 0.475 | 0.957 |
| 11.98 | 0.096 | 0.196 | 0.324 | 0.518 | 1.127 |
| 13.97 | 0.096 | 0.216 | 0.353 | 0.589 | 1.299 |
| 16.01 | 0.097 | 0.219 | 0.380 | 0.645 | 1.479 |

The mean squared displacement of Tl, in Å²:

| Time (ps) | 300 K | 375 K | 450 K | 550 K | 625 K |
| --- | --- | --- | --- | --- | --- |
| 0.05 | 0.010 | 0.012 | 0.015 | 0.018 | 0.020 |
| 0.10 | 0.036 | 0.043 | 0.055 | 0.065 | 0.075 |
| 0.15 | 0.073 | 0.088 | 0.113 | 0.132 | 0.153 |
| 0.26 | 0.156 | 0.189 | 0.242 | 0.283 | 0.334 |
| 0.46 | 0.275 | 0.338 | 0.449 | 0.533 | 0.662 |
| 0.77 | 0.368 | 0.466 | 0.668 | 0.806 | 1.070 |
| 1.33 | 0.438 | 0.559 | 0.898 | 1.116 | 1.650 |
| 2.29 | 0.455 | 0.655 | 1.191 | 1.588 | 2.545 |
| 3.98 | 0.495 | 0.806 | 1.575 | 2.298 | 3.983 |
| 6.02 | 0.548 | 0.977 | 2.003 | 3.100 | 5.821 |
| 8.01 | 0.570 | 1.072 | 2.440 | 3.933 | 7.561 |
| 10.00 | 0.599 | 1.179 | 2.878 | 4.884 | 9.095 |
| 11.98 | 0.645 | 1.321 | 3.194 | 5.852 | 10.657 |
| 13.97 | 0.701 | 1.529 | 3.526 | 6.739 | 12.290 |
| 16.01 | 0.770 | 1.649 | 4.005 | 7.585 | 14.106 |

The mean squared displacement of Bi, in Å²:

| Time (ps) | 300 K | 375 K | 450 K | 550 K | 625 K |
| --- | --- | --- | --- | --- | --- |
| 0.05 | 0.009 | 0.011 | 0.014 | 0.017 | 0.020 |
| 0.10 | 0.033 | 0.040 | 0.051 | 0.062 | 0.071 |
| 0.15 | 0.063 | 0.078 | 0.099 | 0.121 | 0.139 |
| 0.26 | 0.118 | 0.151 | 0.193 | 0.237 | 0.281 |
| 0.46 | 0.183 | 0.239 | 0.319 | 0.397 | 0.496 |
| 0.77 | 0.215 | 0.283 | 0.392 | 0.493 | 0.681 |
| 1.33 | 0.259 | 0.344 | 0.516 | 0.670 | 1.008 |
| 2.29 | 0.269 | 0.394 | 0.639 | 0.914 | 1.475 |
| 3.98 | 0.303 | 0.457 | 0.816 | 1.288 | 2.234 |
| 6.02 | 0.335 | 0.520 | 0.958 | 1.714 | 3.267 |
| 8.01 | 0.362 | 0.551 | 1.117 | 2.202 | 4.209 |
| 10.00 | 0.370 | 0.596 | 1.238 | 2.709 | 5.112 |
| 11.98 | 0.396 | 0.679 | 1.384 | 3.208 | 5.972 |
| 13.97 | 0.428 | 0.795 | 1.559 | 3.737 | 6.721 |
| 16.01 | 0.484 | 0.812 | 1.799 | 4.251 | 7.858 |

U is the variance of an atom's position along one direction, for the atoms that kept to one site, with their mean position over each picosecond within 1 Å of it, and B = 8π²U is the thermal factor that diffraction would measure. Their errors are from the scatter among copies of one site, and from how far the run was off its temperature, and are doubled, since the copies don't move independently. The counts and the furthest move compare an atom's mean position in the last picosecond with that in the first, so they leave out vibration and fast turning. D is a sixth of the slope of the mean squared displacement, between a tenth and four tenths of the run. It is resolved if it's over three times its error, from resampling the atoms, and ten atoms went beyond 2 Å, or if it's over twice its error and five went beyond 6 Å. The element then diffuses if two went beyond 6 Å, and otherwise D is an upper limit. Short of that, it changes place if any atom went beyond 2 Å, and strays if over a quarter of its atoms didn't keep to one site. Otherwise it vibrates, off its site if half its atoms ended over 0.5 Å from any.

| T (K) | Element | Atoms | Kept one site | Median from a site (Å) | U (Å²) | B (Å²) | Over 2 Å | Over 6 Å | Furthest (Å) | D (cm²/s) | Verdict |
| --- | --- | --- | --- | --- | --- | --- | --- | --- | --- | --- | --- |
| 300 | Sb | 234 | 233 | 0.06 | 0.0162 ± 0.0003 | 1.28 ± 0.02 | 0 | 0 | 1.2 | not resolved | vibrates |
| 300 | Tl | 72 | 41 | 0.56 | 0.0706 ± 0.0045 | 5.57 ± 0.36 | 2 | 0 | 2.9 | not resolved | changes place |
| 300 | Bi | 54 | 42 | 0.14 | 0.0331 ± 0.0026 | 2.61 ± 0.21 | 1 | 0 | 3.4 | not resolved | changes place |
| 375 | Sb | 234 | 226 | 0.07 | 0.0212 ± 0.0003 | 1.68 ± 0.02 | 3 | 0 | 4.0 | not resolved | changes place |
| 375 | Tl | 72 | 3 | 0.90 | none | none | 14 | 0 | 4.6 | at most 1.16e-6 ± 2.03e-7 | changes place |
| 375 | Bi | 54 | 30 | 0.18 | 0.0248 ± 0.0006 | 1.96 ± 0.05 | 5 | 0 | 2.9 | not resolved | changes place |
| 450 | Sb | 234 | 222 | 0.28 | 0.0243 ± 0.0002 | 1.92 ± 0.02 | 7 | 1 | 6.6 | not resolved | changes place |
| 450 | Tl | 72 | 0 | 1.27 | none | none | 45 | 1 | 6.1 | at most 3.30e-6 ± 4.25e-7 | changes place |
| 450 | Bi | 54 | 30 | 0.64 | 0.0308 ± 0.0009 | 2.43 ± 0.07 | 10 | 1 | 7.5 | not resolved | changes place |
| 550 | Sb | 234 | 197 | 0.42 | 0.0303 ± 0.0003 | 2.39 ± 0.02 | 9 | 3 | 7.9 | not resolved | changes place |
| 550 | Tl | 72 | 0 | 1.60 | none | none | 52 | 7 | 8.3 | 7.46e-6 ± 7.32e-7 | diffuses |
| 550 | Bi | 54 | 17 | 0.80 | 0.0349 ± 0.0014 | 2.75 ± 0.11 | 20 | 4 | 7.0 | 4.15e-6 ± 7.37e-7 | diffuses |
| 625 | Sb | 234 | 208 | 0.15 | 0.0403 ± 0.0012 | 3.18 ± 0.10 | 15 | 6 | 9.9 | 1.37e-6 ± 3.91e-7 | diffuses |
| 625 | Tl | 72 | 0 | 1.60 | none | none | 68 | 26 | 12.2 | 1.38e-5 ± 1.25e-6 | diffuses |
| 625 | Bi | 54 | 22 | 0.40 | 0.0562 ± 0.0044 | 4.43 ± 0.35 | 22 | 9 | 13.6 | 7.60e-6 ± 1.84e-6 | diffuses |

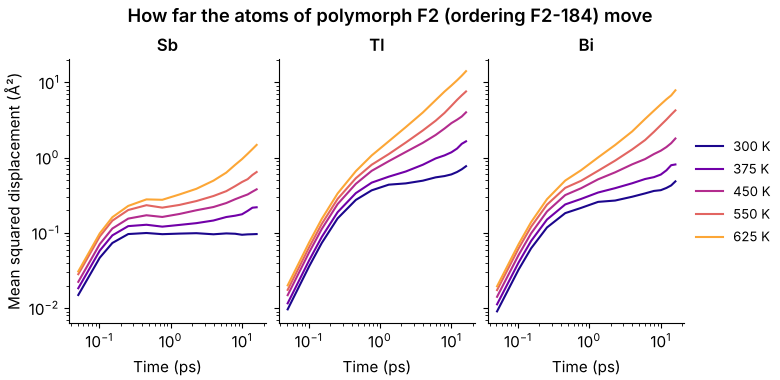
Each element's mean squared displacement against time in polymorph F2 (ordering F2-184), with no defects put in. A level line is bounded motion, such as vibration or a group's turning, and one that keeps rising is hopping, diffusion or the sliding of layers or chains.

### Radial distributions

g(r) is the density of one element's atoms at a distance r from another's, over their mean density. It was gathered in the mean cell in steps of 0.05 Å, and is printed in steps of 0.1 Å from the first that isn't empty.

At 300 K:

| r (Å) | Sb–Sb | Sb–Tl | Sb–Bi | Tl–Tl | Tl–Bi | Bi–Bi |
| --- | --- | --- | --- | --- | --- | --- |
| 2.65 | 0.01 | 0 | 0 | 0 | 0 | 0 |
| 2.75 | 0.59 | 0 | 0.02 | 0 | 0 | 0 |
| 2.85 | 3.59 | 0.04 | 0.58 | 0.03 | 0.05 | 0 |
| 2.95 | 4.56 | 0.24 | 2.79 | 0.40 | 0.35 | 0.07 |
| 3.05 | 2.15 | 0.70 | 2.95 | 1.81 | 1.99 | 0.36 |
| 3.15 | 1.51 | 1.06 | 1.51 | 3.67 | 4.70 | 1.12 |
| 3.25 | 2.13 | 1.19 | 1.09 | 6.72 | 6.68 | 1.07 |
| 3.35 | 2.06 | 0.96 | 1.24 | 7.30 | 6.26 | 0.88 |
| 3.45 | 1.34 | 0.66 | 1.14 | 7.06 | 5.61 | 0.65 |
| 3.55 | 0.59 | 0.46 | 0.76 | 6.88 | 4.27 | 0.51 |
| 3.65 | 0.19 | 0.29 | 0.31 | 5.80 | 3.26 | 0.39 |
| 3.75 | 0.08 | 0.20 | 0.16 | 5.18 | 2.43 | 0.48 |
| 3.85 | 0.08 | 0.17 | 0.13 | 4.51 | 1.73 | 0.69 |
| 3.95 | 0.20 | 0.15 | 0.15 | 3.98 | 1.51 | 1.01 |
| 4.05 | 0.68 | 0.14 | 0.26 | 3.53 | 1.21 | 1.60 |
| 4.15 | 1.85 | 0.14 | 0.61 | 3.06 | 0.93 | 2.71 |
| 4.25 | 3.30 | 0.16 | 1.11 | 2.95 | 0.82 | 3.96 |
| 4.35 | 4.03 | 0.20 | 1.55 | 2.35 | 0.75 | 3.88 |
| 4.45 | 3.70 | 0.22 | 1.77 | 2.27 | 0.71 | 2.82 |
| 4.55 | 2.69 | 0.25 | 1.53 | 1.64 | 0.70 | 1.99 |
| 4.65 | 1.63 | 0.26 | 1.22 | 1.58 | 0.65 | 1.21 |
| 4.75 | 0.80 | 0.26 | 0.76 | 1.47 | 0.63 | 0.93 |
| 4.85 | 0.40 | 0.23 | 0.49 | 1.26 | 0.62 | 1.07 |
| 4.95 | 0.38 | 0.23 | 0.42 | 1.13 | 0.74 | 1.00 |
| 5.05 | 0.66 | 0.24 | 0.51 | 1.20 | 0.74 | 0.98 |
| 5.15 | 1.10 | 0.27 | 0.77 | 1.34 | 0.86 | 0.92 |
| 5.25 | 1.41 | 0.28 | 0.97 | 1.38 | 0.97 | 0.96 |
| 5.35 | 1.41 | 0.31 | 0.99 | 1.63 | 1.13 | 0.94 |
| 5.45 | 1.15 | 0.35 | 0.84 | 1.80 | 1.22 | 0.73 |
| 5.55 | 0.81 | 0.37 | 0.63 | 2.06 | 1.37 | 0.76 |
| 5.65 | 0.44 | 0.37 | 0.44 | 2.55 | 1.47 | 0.68 |
| 5.75 | 0.23 | 0.38 | 0.33 | 2.78 | 1.49 | 0.68 |
| 5.85 | 0.18 | 0.40 | 0.30 | 3.24 | 1.62 | 0.69 |
| 5.95 | 0.29 | 0.43 | 0.30 | 3.50 | 1.65 | 0.66 |

At 375 K:

| r (Å) | Sb–Sb | Sb–Tl | Sb–Bi | Tl–Tl | Tl–Bi | Bi–Bi |
| --- | --- | --- | --- | --- | --- | --- |
| 2.65 | 0.02 | 0 | 0 | 0 | 0 | 0 |
| 2.75 | 0.65 | 0 | 0.05 | 0 | 0 | 0 |
| 2.85 | 3.35 | 0.03 | 0.65 | 0.08 | 0.02 | 0.01 |
| 2.95 | 4.30 | 0.19 | 2.64 | 0.53 | 0.29 | 0.07 |
| 3.05 | 2.52 | 0.52 | 2.83 | 1.93 | 1.52 | 0.28 |
| 3.15 | 1.85 | 0.86 | 1.73 | 4.75 | 3.77 | 0.51 |
| 3.25 | 2.01 | 0.99 | 1.41 | 7.35 | 5.67 | 0.77 |
| 3.35 | 1.83 | 0.88 | 1.27 | 8.53 | 6.05 | 0.87 |
| 3.45 | 1.27 | 0.73 | 1.11 | 8.70 | 5.78 | 0.94 |
| 3.55 | 0.65 | 0.53 | 0.78 | 7.84 | 4.71 | 0.84 |
| 3.65 | 0.25 | 0.36 | 0.45 | 6.05 | 3.80 | 0.68 |
| 3.75 | 0.09 | 0.31 | 0.22 | 5.02 | 2.75 | 0.55 |
| 3.85 | 0.10 | 0.26 | 0.15 | 3.94 | 2.17 | 0.67 |
| 3.95 | 0.25 | 0.21 | 0.16 | 3.20 | 1.76 | 1.13 |
| 4.05 | 0.79 | 0.20 | 0.36 | 2.60 | 1.38 | 1.59 |
| 4.15 | 1.78 | 0.19 | 0.68 | 2.06 | 1.20 | 2.61 |
| 4.25 | 3.00 | 0.21 | 1.07 | 1.73 | 1.01 | 3.02 |
| 4.35 | 3.84 | 0.21 | 1.51 | 1.46 | 0.99 | 3.64 |
| 4.45 | 3.67 | 0.23 | 1.62 | 1.46 | 0.95 | 2.85 |
| 4.55 | 2.74 | 0.23 | 1.54 | 1.36 | 0.76 | 1.60 |
| 4.65 | 1.67 | 0.26 | 1.13 | 1.14 | 0.72 | 1.09 |
| 4.75 | 0.90 | 0.24 | 0.71 | 1.30 | 0.73 | 0.87 |
| 4.85 | 0.47 | 0.27 | 0.47 | 1.16 | 0.71 | 0.79 |
| 4.95 | 0.43 | 0.27 | 0.40 | 1.34 | 0.71 | 0.82 |
| 5.05 | 0.68 | 0.26 | 0.49 | 1.50 | 0.81 | 0.78 |
| 5.15 | 1.01 | 0.30 | 0.69 | 1.57 | 0.83 | 0.75 |
| 5.25 | 1.32 | 0.31 | 0.83 | 1.72 | 0.88 | 0.77 |
| 5.35 | 1.38 | 0.33 | 0.89 | 1.94 | 1.05 | 0.81 |
| 5.45 | 1.13 | 0.33 | 0.81 | 1.94 | 1.07 | 0.98 |
| 5.55 | 0.84 | 0.35 | 0.69 | 2.36 | 1.15 | 1.11 |
| 5.65 | 0.48 | 0.36 | 0.50 | 2.66 | 1.27 | 1.01 |
| 5.75 | 0.29 | 0.39 | 0.35 | 3.06 | 1.42 | 1.05 |
| 5.85 | 0.25 | 0.42 | 0.33 | 3.11 | 1.53 | 1.08 |
| 5.95 | 0.35 | 0.45 | 0.32 | 3.40 | 1.69 | 1.09 |

At 450 K:

| r (Å) | Sb–Sb | Sb–Tl | Sb–Bi | Tl–Tl | Tl–Bi | Bi–Bi |
| --- | --- | --- | --- | --- | --- | --- |
| 2.65 | 0.04 | 0 | 0 | 0 | 0 | 0 |
| 2.75 | 0.80 | 0.01 | 0.08 | 0 | 0 | 0 |
| 2.85 | 3.25 | 0.10 | 0.82 | 0.32 | 0.04 | 0.05 |
| 2.95 | 4.12 | 0.34 | 2.31 | 1.02 | 0.59 | 0.34 |
| 3.05 | 2.69 | 0.62 | 2.42 | 3.20 | 1.78 | 1.03 |
| 3.15 | 1.92 | 0.87 | 1.81 | 5.36 | 3.56 | 1.55 |
| 3.25 | 1.95 | 0.98 | 1.51 | 6.92 | 4.94 | 1.55 |
| 3.35 | 1.73 | 0.91 | 1.33 | 7.86 | 4.98 | 1.67 |
| 3.45 | 1.15 | 0.75 | 1.08 | 7.39 | 4.68 | 1.30 |
| 3.55 | 0.64 | 0.60 | 0.73 | 6.15 | 3.95 | 1.25 |
| 3.65 | 0.29 | 0.43 | 0.43 | 5.32 | 3.23 | 1.00 |
| 3.75 | 0.15 | 0.38 | 0.27 | 4.46 | 2.37 | 0.88 |
| 3.85 | 0.15 | 0.32 | 0.20 | 3.57 | 2.00 | 1.03 |
| 3.95 | 0.38 | 0.27 | 0.26 | 3.04 | 1.68 | 1.17 |
| 4.05 | 0.95 | 0.25 | 0.41 | 2.51 | 1.40 | 1.75 |
| 4.15 | 1.88 | 0.27 | 0.74 | 2.14 | 1.24 | 2.46 |
| 4.25 | 2.94 | 0.26 | 1.09 | 1.93 | 1.09 | 3.05 |
| 4.35 | 3.50 | 0.27 | 1.42 | 1.93 | 1.06 | 2.79 |
| 4.45 | 3.38 | 0.27 | 1.48 | 1.56 | 0.97 | 2.69 |
| 4.55 | 2.61 | 0.29 | 1.37 | 1.46 | 1.02 | 2.01 |
| 4.65 | 1.71 | 0.28 | 1.07 | 1.53 | 0.85 | 1.51 |
| 4.75 | 1.03 | 0.28 | 0.75 | 1.46 | 0.94 | 0.93 |
| 4.85 | 0.65 | 0.28 | 0.54 | 1.40 | 0.96 | 0.79 |
| 4.95 | 0.56 | 0.29 | 0.51 | 1.30 | 0.84 | 0.66 |
| 5.05 | 0.77 | 0.27 | 0.52 | 1.53 | 0.85 | 0.69 |
| 5.15 | 1.00 | 0.25 | 0.71 | 1.49 | 0.97 | 0.67 |
| 5.25 | 1.25 | 0.28 | 0.81 | 1.77 | 1.04 | 0.71 |
| 5.35 | 1.26 | 0.31 | 0.86 | 1.90 | 1.06 | 0.70 |
| 5.45 | 1.08 | 0.31 | 0.79 | 2.15 | 1.18 | 0.61 |
| 5.55 | 0.82 | 0.34 | 0.66 | 2.30 | 1.29 | 0.73 |
| 5.65 | 0.53 | 0.35 | 0.51 | 2.59 | 1.37 | 0.80 |
| 5.75 | 0.36 | 0.39 | 0.39 | 2.81 | 1.54 | 0.81 |
| 5.85 | 0.29 | 0.41 | 0.35 | 2.92 | 1.65 | 0.77 |
| 5.95 | 0.40 | 0.42 | 0.37 | 2.96 | 1.78 | 0.81 |

At 550 K:

| r (Å) | Sb–Sb | Sb–Tl | Sb–Bi | Tl–Tl | Tl–Bi | Bi–Bi |
| --- | --- | --- | --- | --- | --- | --- |
| 2.65 | 0.11 | 0 | 0 | 0 | 0 | 0 |
| 2.75 | 1.11 | 0.01 | 0.14 | 0.05 | 0.01 | 0 |
| 2.85 | 3.09 | 0.11 | 0.98 | 0.44 | 0.11 | 0.03 |
| 2.95 | 3.66 | 0.34 | 2.12 | 1.25 | 0.65 | 0.26 |
| 3.05 | 2.78 | 0.66 | 2.33 | 2.80 | 1.87 | 0.96 |
| 3.15 | 1.99 | 0.97 | 1.92 | 5.18 | 3.73 | 1.35 |
| 3.25 | 1.78 | 0.97 | 1.39 | 6.36 | 4.89 | 1.23 |
| 3.35 | 1.51 | 0.89 | 1.30 | 6.47 | 4.99 | 1.41 |
| 3.45 | 1.16 | 0.79 | 1.02 | 6.98 | 4.80 | 1.31 |
| 3.55 | 0.76 | 0.59 | 0.72 | 6.12 | 3.90 | 1.14 |
| 3.65 | 0.46 | 0.43 | 0.50 | 4.82 | 3.23 | 0.84 |
| 3.75 | 0.27 | 0.43 | 0.34 | 4.38 | 2.67 | 0.87 |
| 3.85 | 0.30 | 0.33 | 0.29 | 3.48 | 2.04 | 1.06 |
| 3.95 | 0.57 | 0.27 | 0.32 | 3.08 | 1.73 | 1.39 |
| 4.05 | 1.11 | 0.29 | 0.50 | 2.66 | 1.57 | 1.68 |
| 4.15 | 1.94 | 0.24 | 0.68 | 2.25 | 1.23 | 2.40 |
| 4.25 | 2.64 | 0.25 | 1.02 | 2.18 | 1.25 | 2.90 |
| 4.35 | 3.11 | 0.26 | 1.18 | 1.84 | 1.08 | 2.61 |
| 4.45 | 3.01 | 0.28 | 1.33 | 1.73 | 1.16 | 2.15 |
| 4.55 | 2.49 | 0.27 | 1.21 | 1.65 | 1.03 | 2.08 |
| 4.65 | 1.83 | 0.25 | 1.07 | 1.56 | 0.97 | 1.55 |
| 4.75 | 1.27 | 0.27 | 0.81 | 1.59 | 0.94 | 1.11 |
| 4.85 | 0.91 | 0.28 | 0.69 | 1.41 | 0.92 | 0.93 |
| 4.95 | 0.76 | 0.28 | 0.61 | 1.54 | 0.91 | 0.84 |
| 5.05 | 0.81 | 0.30 | 0.59 | 1.48 | 0.98 | 0.78 |
| 5.15 | 1.02 | 0.28 | 0.74 | 1.64 | 1.03 | 0.59 |
| 5.25 | 1.13 | 0.29 | 0.75 | 1.70 | 1.07 | 0.62 |
| 5.35 | 1.13 | 0.32 | 0.77 | 1.82 | 1.05 | 0.61 |
| 5.45 | 1.03 | 0.31 | 0.75 | 1.95 | 1.14 | 0.74 |
| 5.55 | 0.81 | 0.34 | 0.65 | 2.16 | 1.29 | 0.74 |
| 5.65 | 0.59 | 0.35 | 0.55 | 2.57 | 1.36 | 0.77 |
| 5.75 | 0.40 | 0.39 | 0.44 | 2.65 | 1.51 | 0.78 |
| 5.85 | 0.36 | 0.40 | 0.37 | 2.81 | 1.62 | 0.86 |
| 5.95 | 0.44 | 0.44 | 0.42 | 2.98 | 1.71 | 0.85 |

At 625 K:

| r (Å) | Sb–Sb | Sb–Tl | Sb–Bi | Tl–Tl | Tl–Bi | Bi–Bi |
| --- | --- | --- | --- | --- | --- | --- |
| 2.65 | 0.13 | 0 | 0 | 0.01 | 0 | 0 |
| 2.75 | 1.16 | 0.03 | 0.17 | 0.08 | 0.01 | 0 |
| 2.85 | 3.07 | 0.15 | 0.87 | 0.48 | 0.20 | 0.08 |
| 2.95 | 3.65 | 0.39 | 2.02 | 1.74 | 0.96 | 0.39 |
| 3.05 | 2.73 | 0.70 | 2.36 | 3.26 | 2.07 | 1.14 |
| 3.15 | 2.08 | 0.85 | 1.84 | 5.40 | 3.73 | 1.34 |
| 3.25 | 1.82 | 0.91 | 1.51 | 6.08 | 4.16 | 1.91 |
| 3.35 | 1.50 | 0.78 | 1.25 | 6.76 | 4.26 | 1.38 |
| 3.45 | 1.17 | 0.73 | 1.03 | 6.12 | 3.99 | 1.38 |
| 3.55 | 0.77 | 0.60 | 0.71 | 5.91 | 3.31 | 1.39 |
| 3.65 | 0.49 | 0.49 | 0.58 | 4.74 | 2.92 | 1.20 |
| 3.75 | 0.35 | 0.38 | 0.37 | 4.15 | 2.47 | 1.31 |
| 3.85 | 0.39 | 0.36 | 0.34 | 3.56 | 1.97 | 1.46 |
| 3.95 | 0.70 | 0.29 | 0.34 | 3.02 | 1.59 | 1.62 |
| 4.05 | 1.19 | 0.30 | 0.48 | 2.79 | 1.54 | 2.13 |
| 4.15 | 1.95 | 0.29 | 0.77 | 2.35 | 1.41 | 2.35 |
| 4.25 | 2.57 | 0.26 | 0.98 | 2.13 | 1.34 | 2.42 |
| 4.35 | 2.90 | 0.29 | 1.20 | 1.92 | 1.16 | 2.20 |
| 4.45 | 2.78 | 0.30 | 1.24 | 1.75 | 1.18 | 2.15 |
| 4.55 | 2.36 | 0.27 | 1.23 | 1.70 | 1.02 | 1.79 |
| 4.65 | 1.84 | 0.28 | 1.08 | 1.57 | 1.02 | 1.34 |
| 4.75 | 1.31 | 0.29 | 0.83 | 1.46 | 1.06 | 0.97 |
| 4.85 | 0.98 | 0.29 | 0.77 | 1.45 | 0.96 | 0.93 |
| 4.95 | 0.83 | 0.31 | 0.67 | 1.38 | 0.98 | 0.74 |
| 5.05 | 0.87 | 0.31 | 0.64 | 1.59 | 1.12 | 0.64 |
| 5.15 | 0.97 | 0.31 | 0.74 | 1.64 | 1.12 | 0.70 |
| 5.25 | 1.08 | 0.33 | 0.77 | 1.78 | 1.18 | 0.62 |
| 5.35 | 1.09 | 0.33 | 0.71 | 1.82 | 1.16 | 0.74 |
| 5.45 | 0.96 | 0.36 | 0.71 | 1.99 | 1.28 | 0.70 |
| 5.55 | 0.80 | 0.38 | 0.62 | 2.21 | 1.34 | 0.69 |
| 5.65 | 0.60 | 0.42 | 0.54 | 2.42 | 1.36 | 0.72 |
| 5.75 | 0.44 | 0.42 | 0.46 | 2.38 | 1.43 | 0.73 |
| 5.85 | 0.39 | 0.44 | 0.42 | 2.53 | 1.51 | 0.78 |
| 5.95 | 0.48 | 0.47 | 0.46 | 2.80 | 1.55 | 0.77 |

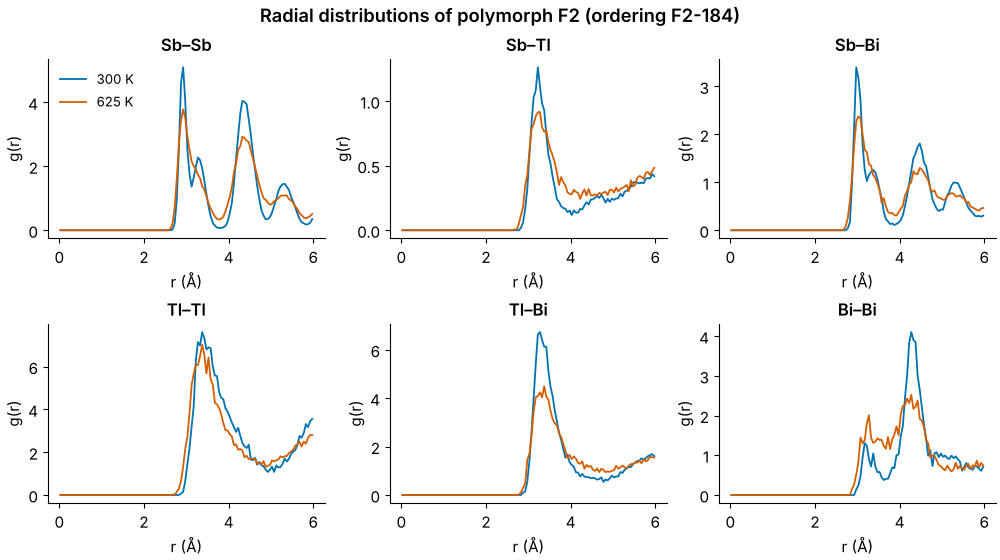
The radial distribution of each pair of elements in polymorph F2 (ordering F2-184), at 300 and 625 K.

The number of neighbours is the integral of 4πr²ρ g(r) out to the minimum after the first peak, on the finer steps. A peak under 0.8 doesn't count, and a pair is left out unless g(r), smoothed, then falls to under 1 and under 0.6 of the peak within the range gathered.

| T (K) | Pair | Peak (Å) | Height | Minimum (Å) | Of the second round the first | Of the first round the second |
| --- | --- | --- | --- | --- | --- | --- |
| 300 | Sb–Sb | 2.93 | 5.1 | 3.85 | 4.79 | 4.79 |
| 375 | Sb–Sb | 2.93 | 4.6 | 3.85 | 4.80 | 4.80 |
| 450 | Sb–Sb | 2.93 | 4.3 | 3.80 | 4.74 | 4.74 |
| 550 | Sb–Sb | 2.93 | 3.8 | 3.80 | 4.70 | 4.70 |
| 625 | Sb–Sb | 2.93 | 3.8 | 3.80 | 4.74 | 4.74 |
| 300 | Sb–Tl | 3.23 | 1.3 | 4.05 | 0.56 | 1.82 |
| 375 | Sb–Tl | 3.23 | 1.0 | 4.15 | 0.58 | 1.90 |
| 450 | Sb–Tl | 3.28 | 1.0 | 4.10 | 0.64 | 2.09 |
| 550 | Sb–Tl | 3.18 | 1.0 | 4.25 | 0.71 | 2.30 |
| 625 | Sb–Tl | 3.28 | 0.9 | 4.60 | 0.86 | 2.79 |
| 300 | Sb–Bi | 2.98 | 3.4 | 3.90 | 0.78 | 3.39 |
| 375 | Sb–Bi | 3.03 | 3.0 | 3.90 | 0.83 | 3.58 |
| 450 | Sb–Bi | 3.03 | 2.6 | 3.90 | 0.81 | 3.50 |
| 550 | Sb–Bi | 3.08 | 2.4 | 3.90 | 0.81 | 3.49 |
| 625 | Sb–Bi | 3.03 | 2.4 | 3.90 | 0.81 | 3.49 |
| 300 | Tl–Bi | 3.28 | 6.7 | 4.80 | 3.52 | 4.69 |
| 375 | Tl–Bi | 3.33 | 6.1 | 4.85 | 3.74 | 4.99 |
| 450 | Tl–Bi | 3.43 | 5.1 | 5.05 | 3.76 | 5.02 |
| 550 | Tl–Bi | 3.28 | 5.2 | 4.85 | 3.59 | 4.79 |
| 625 | Tl–Bi | 3.38 | 4.5 | 4.90 | 3.48 | 4.64 |
| 300 | Bi–Bi | 3.18 | 1.3 | 3.70 | 0.34 | 0.34 |
| 375 | Bi–Bi | 4.38 | 3.7 | 5.25 | 3.10 | 3.10 |
| 450 | Bi–Bi | 3.38 | 1.8 | 3.80 | 0.73 | 0.73 |

### Vibrational spectra

Each element's spectrum is the power of the Fourier transform of its velocities, in overlapping windows of 4 ps, with the frequencies corrected for the time step. For comparison the 1080 harmonic modes of the same box were found at 0 K by finite displacements, up to 4.9 THz, and none is imaginary beyond 0.3i THz. The difference between the two is from expansion and anharmonic motion.

The spectrum of Sb in 1/THz, smoothed by a Gaussian of σ = 0.15 THz, up to 5.6 THz and without the empty rows:

| THz | Harmonic | 300 K | 375 K | 450 K | 550 K | 625 K |
| --- | --- | --- | --- | --- | --- | --- |
| 0.12 | 0.007 | 0.009 | 0.009 | 0.012 | 0.014 | 0.023 |
| 0.38 | 0.016 | 0.028 | 0.025 | 0.027 | 0.031 | 0.043 |
| 0.62 | 0.041 | 0.057 | 0.058 | 0.059 | 0.069 | 0.080 |
| 0.88 | 0.074 | 0.103 | 0.111 | 0.116 | 0.134 | 0.145 |
| 1.12 | 0.139 | 0.170 | 0.181 | 0.197 | 0.216 | 0.227 |
| 1.38 | 0.218 | 0.240 | 0.252 | 0.276 | 0.280 | 0.289 |
| 1.62 | 0.286 | 0.291 | 0.300 | 0.317 | 0.303 | 0.305 |
| 1.88 | 0.322 | 0.294 | 0.305 | 0.302 | 0.287 | 0.277 |
| 2.12 | 0.277 | 0.269 | 0.286 | 0.266 | 0.255 | 0.243 |
| 2.38 | 0.253 | 0.234 | 0.249 | 0.226 | 0.202 | 0.201 |
| 2.62 | 0.209 | 0.160 | 0.166 | 0.159 | 0.141 | 0.156 |
| 2.88 | 0.105 | 0.105 | 0.111 | 0.130 | 0.138 | 0.160 |
| 3.12 | 0.101 | 0.129 | 0.155 | 0.185 | 0.207 | 0.216 |
| 3.38 | 0.130 | 0.216 | 0.269 | 0.285 | 0.302 | 0.297 |
| 3.62 | 0.234 | 0.347 | 0.378 | 0.376 | 0.378 | 0.368 |
| 3.88 | 0.415 | 0.454 | 0.414 | 0.393 | 0.392 | 0.364 |
| 4.12 | 0.517 | 0.420 | 0.341 | 0.309 | 0.302 | 0.267 |
| 4.38 | 0.389 | 0.266 | 0.206 | 0.182 | 0.162 | 0.145 |
| 4.62 | 0.197 | 0.117 | 0.092 | 0.079 | 0.066 | 0.064 |
| 4.88 | 0.059 | 0.034 | 0.029 | 0.026 | 0.026 | 0.027 |
| 5.12 | 0.007 | 0.010 | 0.010 | 0.012 | 0.014 | 0.015 |
| 5.38 | 0.000 | 0.005 | 0.006 | 0.008 | 0.009 | 0.011 |
| 5.62 | 0.000 | 0.004 | 0.004 | 0.006 | 0.007 | 0.008 |

The spectrum of Tl in 1/THz, smoothed by a Gaussian of σ = 0.15 THz, up to 5.6 THz and without the empty rows:

| THz | Harmonic | 300 K | 375 K | 450 K | 550 K | 625 K |
| --- | --- | --- | --- | --- | --- | --- |
| 0.12 | 0.074 | 0.140 | 0.130 | 0.201 | 0.224 | 0.287 |
| 0.38 | 0.243 | 0.295 | 0.288 | 0.327 | 0.352 | 0.378 |
| 0.62 | 0.404 | 0.432 | 0.449 | 0.442 | 0.457 | 0.452 |
| 0.88 | 0.487 | 0.502 | 0.527 | 0.484 | 0.467 | 0.464 |
| 1.12 | 0.511 | 0.503 | 0.517 | 0.467 | 0.432 | 0.420 |
| 1.38 | 0.557 | 0.456 | 0.462 | 0.423 | 0.408 | 0.370 |
| 1.62 | 0.478 | 0.412 | 0.411 | 0.378 | 0.388 | 0.344 |
| 1.88 | 0.390 | 0.362 | 0.359 | 0.331 | 0.343 | 0.317 |
| 2.12 | 0.322 | 0.290 | 0.291 | 0.274 | 0.274 | 0.265 |
| 2.38 | 0.221 | 0.216 | 0.213 | 0.211 | 0.196 | 0.198 |
| 2.62 | 0.165 | 0.147 | 0.132 | 0.147 | 0.130 | 0.130 |
| 2.88 | 0.082 | 0.088 | 0.072 | 0.088 | 0.082 | 0.082 |
| 3.12 | 0.041 | 0.047 | 0.040 | 0.051 | 0.051 | 0.052 |
| 3.38 | 0.009 | 0.024 | 0.024 | 0.031 | 0.033 | 0.033 |
| 3.62 | 0.003 | 0.014 | 0.014 | 0.019 | 0.021 | 0.022 |
| 3.88 | 0.002 | 0.009 | 0.009 | 0.012 | 0.013 | 0.014 |
| 4.12 | 0.001 | 0.006 | 0.005 | 0.008 | 0.009 | 0.009 |
| 4.38 | 0.001 | 0.004 | 0.004 | 0.005 | 0.006 | 0.006 |
| 4.62 | 0.000 | 0.002 | 0.002 | 0.004 | 0.004 | 0.004 |
| 4.88 | 0.000 | 0.001 | 0.001 | 0.002 | 0.003 | 0.003 |
| 5.12 | 0.000 | 0.001 | 0.001 | 0.002 | 0.002 | 0.002 |
| 5.38 | 0.000 | 0.001 | 0.001 | 0.001 | 0.001 | 0.001 |
| 5.62 | 0.000 | 0.000 | 0.000 | 0.001 | 0.001 | 0.001 |

The spectrum of Bi in 1/THz, smoothed by a Gaussian of σ = 0.15 THz, up to 5.6 THz and without the empty rows:

| THz | Harmonic | 300 K | 375 K | 450 K | 550 K | 625 K |
| --- | --- | --- | --- | --- | --- | --- |
| 0.12 | 0.048 | 0.075 | 0.076 | 0.109 | 0.114 | 0.165 |
| 0.38 | 0.135 | 0.166 | 0.171 | 0.183 | 0.191 | 0.236 |
| 0.62 | 0.228 | 0.258 | 0.280 | 0.273 | 0.292 | 0.322 |
| 0.88 | 0.276 | 0.357 | 0.384 | 0.383 | 0.410 | 0.423 |
| 1.12 | 0.407 | 0.455 | 0.483 | 0.480 | 0.489 | 0.489 |
| 1.38 | 0.489 | 0.469 | 0.493 | 0.471 | 0.452 | 0.446 |
| 1.62 | 0.381 | 0.405 | 0.405 | 0.388 | 0.367 | 0.348 |
| 1.88 | 0.323 | 0.335 | 0.321 | 0.315 | 0.310 | 0.286 |
| 2.12 | 0.370 | 0.290 | 0.278 | 0.264 | 0.262 | 0.247 |
| 2.38 | 0.328 | 0.241 | 0.227 | 0.215 | 0.198 | 0.198 |
| 2.62 | 0.217 | 0.174 | 0.155 | 0.162 | 0.144 | 0.152 |
| 2.88 | 0.122 | 0.135 | 0.120 | 0.142 | 0.145 | 0.140 |
| 3.12 | 0.132 | 0.156 | 0.148 | 0.163 | 0.179 | 0.147 |
| 3.38 | 0.167 | 0.177 | 0.170 | 0.163 | 0.165 | 0.124 |
| 3.62 | 0.186 | 0.137 | 0.127 | 0.110 | 0.100 | 0.078 |
| 3.88 | 0.113 | 0.073 | 0.064 | 0.054 | 0.049 | 0.041 |
| 4.12 | 0.044 | 0.032 | 0.029 | 0.026 | 0.026 | 0.022 |
| 4.38 | 0.015 | 0.014 | 0.014 | 0.014 | 0.014 | 0.014 |
| 4.62 | 0.007 | 0.007 | 0.007 | 0.008 | 0.008 | 0.009 |
| 4.88 | 0.002 | 0.004 | 0.004 | 0.005 | 0.005 | 0.006 |
| 5.12 | 0.000 | 0.002 | 0.003 | 0.003 | 0.004 | 0.005 |
| 5.38 | 0.000 | 0.002 | 0.002 | 0.003 | 0.003 | 0.004 |
| 5.62 | 0.000 | 0.001 | 0.002 | 0.002 | 0.003 | 0.003 |

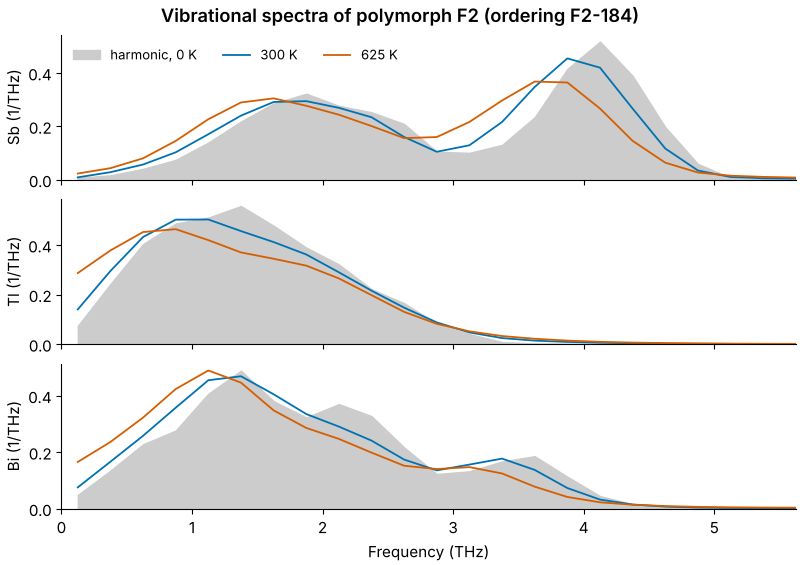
Each element's vibrational spectrum in polymorph F2 (ordering F2-184), from its velocities at 300 and 625 K, over the harmonic spectrum of the same box at 0 K (grey). Each curve has an area of 1.

Each element's mean frequency is the first moment of its spectrum before smoothing, from 0.2 THz to a quarter above the highest harmonic mode. Broad tails count in it, so it can rise while the peaks fall. The table has it in THz, with the error from the scatter between parts of the run, and its change from the harmonic one.

| Element | Harmonic | 300 K | 375 K | 450 K | 550 K | 625 K |
| --- | --- | --- | --- | --- | --- | --- |
| Sb | 2.99 | 2.88 ± 0.02 (−3.6%) | 2.80 ± 0.01 (−6.2%) | 2.76 ± 0.03 (−7.7%) | 2.74 ± 0.01 (−8.4%) | 2.68 ± 0.02 (−10.2%) |
| Tl | 1.42 | 1.41 ± 0.01 (−0.9%) | 1.39 ± 0.01 (−2.2%) | 1.40 ± 0.02 (−1.3%) | 1.39 ± 0.02 (−2.3%) | 1.37 ± 0.01 (−3.4%) |
| Bi | 1.91 | 1.81 ± 0.01 (−5.3%) | 1.77 ± 0.02 (−7.8%) | 1.76 ± 0.01 (−8.3%) | 1.74 ± 0.02 (−9.2%) | 1.65 ± 0.01 (−13.6%) |

Further known sources of error: the dynamics' short sampling or drift.
